# Optical properties: Na2Cu4TeCl8, polymorph S777

The nominal charges in Na2Cu4TeCl8 are Na +1, Cu +2, Te -2 and Cl -1.

It is one ordered structure, in space group P1.



### Set-up

The cell has 15 atoms, and these vectors in Å, which fix the axes x, y and z and all fractional coordinates: a₁ = (3.7314, 0.0117, -0.0033); a₂ = (-0.3081, 8.9473, -0.0131); a₃ = (-1.8299, -0.6480, 9.7374). The ground state is that of r²SCAN+rVV10 in VASP, at 600 eV on a 9×4×4 mesh, with 152 valence electrons. A Hubbard U − J of 4.2 eV on the d shell of Cu is added, as calculated in VASP for this composition, chosen within the range tried to match HSE06's moment, and the structure is kept as it was relaxed, without a U and with the relaxation's own spins. That relaxation ended with no gap. The spins are parallel, as in the relaxation, which need not be the lowest order.

```
       N       E                     dE             d eps       ncg     rms          rms(c)
DAV:   1     0.313186657802E+04    0.31319E+04   -0.86214E+04 34995   0.283E+03
DAV:   2     0.262708836730E+03   -0.28692E+04   -0.27187E+04 41865   0.113E+03
DAV:   3    -0.129930533617E+03   -0.39264E+03   -0.38507E+03 48960   0.490E+02
DAV:   4    -0.160953354730E+03   -0.31023E+02   -0.30813E+02 52605   0.152E+02
DAV:   5    -0.161999701057E+03   -0.10463E+01   -0.10439E+01 49605   0.300E+01
DAV:   6    -0.162068611774E+03   -0.68911E-01   -0.68843E-01 51180   0.831E+00    0.132E+01
DAV:   7    -0.128361349862E+03    0.33707E+02   -0.25430E+01 43890   0.139E+02    0.982E+00
DAV:   8    -0.127910299334E+03    0.45105E+00   -0.19736E+00 47475   0.361E+01    0.762E+00
DAV:   9    -0.127747335886E+03    0.16296E+00   -0.20263E+00 46710   0.555E+01    0.459E+00
DAV:  10    -0.127769957776E+03   -0.22622E-01   -0.12456E+00 48780   0.386E+01    0.266E+00
DAV:  11    -0.127786527831E+03   -0.16570E-01   -0.30516E-01 45960   0.146E+01    0.202E+00
DAV:  12    -0.127780721997E+03    0.58058E-02   -0.80108E-02 48495   0.111E+01    0.802E-01
DAV:  13    -0.127776160306E+03    0.45617E-02   -0.55499E-02 48285   0.655E+00    0.346E-01
DAV:  14    -0.127777157047E+03   -0.99674E-03   -0.11557E-02 45720   0.401E+00    0.246E-01
DAV:  15    -0.127776986898E+03    0.17015E-03   -0.20587E-03 47400   0.147E+00    0.189E-01
DAV:  16    -0.127776388820E+03    0.59808E-03   -0.18384E-03 43335   0.177E+00    0.911E-02
DAV:  17    -0.127776103228E+03    0.28559E-03   -0.76865E-04 48870   0.803E-01    0.642E-02
DAV:  18    -0.127776084037E+03    0.19191E-04   -0.36437E-04 45945   0.448E-01    0.408E-02
DAV:  19    -0.127776052559E+03    0.31478E-04   -0.11974E-04 44535   0.482E-01    0.229E-02
DAV:  20    -0.127776071356E+03   -0.18797E-04   -0.65304E-05 36540   0.173E-01    0.162E-02
DAV:  21    -0.127776077283E+03   -0.59275E-05   -0.52585E-06 18780   0.141E-01    0.129E-02
DAV:  22    -0.127776102823E+03   -0.25540E-04   -0.11896E-05 24720   0.142E-01    0.851E-03
DAV:  23    -0.127776105915E+03   -0.30917E-05   -0.11731E-05 22200   0.122E-01
   1 F= -.12777611E+03 E0= -.12777479E+03  d E =-.263772E-02  mag=     1.3333
```

Its density was then held while many empty bands were found on other meshes. ε₂ is the sum of the squared dipoles of all the vertical transitions at each energy, broadened by Gaussians of 0.2 eV, and ε₁ follows from it by the Kramers–Kronig relation. This treats electrons and holes as independent, so it has no excitons, no local fields and no transitions that need a phonon. These are the optical run's main settings.

```
ENCUT = 600
NBANDS = 182
ISMEAR = 0
SIGMA = 0.2
ISPIN = 2
LDAU = True
LDAUL = -1 -1 2 -1
LDAUU = 0.0 0.0 4.2 0.0
METAGGA = R2SCAN
LUSE_VDW = True
BPARAM = 11.95
CPARAM = 0.0093
ICHARG = 11
LOPTICS = True
OMEGAMAX = 120
NEDOS = 12001
CSHIFT = 0.01
```

### Convergence

Bands cross the Fermi level, so there is no gap, and the free electrons screen light with a plasma energy ωp, which their velocities at the Fermi level set. A run is complete up to its top band's lowest level, measured from the Fermi level, and VASP rounds the number of bands up to suit its processors.

On the 7×3×3 mesh VASP gives this tensor of ωp², in eV²:

```
 plasma frequency squared (from intraband transitions)
      11.060       0.035       0.002
       0.035       0.003      -0.002
       0.002      -0.002       0.019
```

On the 8×3×3 mesh VASP gives this tensor of ωp², in eV²:

```
 plasma frequency squared (from intraband transitions)
       2.600       0.009       0.002
       0.009       0.002      -0.001
       0.002      -0.001       0.014
```

On the 8×4×3 mesh VASP gives this tensor of ωp², in eV²:

```
 plasma frequency squared (from intraband transitions)
       2.600       0.008       0.003
       0.008       0.002      -0.001
       0.003      -0.001       0.014
```

| Mesh | Distinct points | Bands | Complete to (eV) | ωp² along x (eV²) | Along y | Along z |
| --- | --- | --- | --- | --- | --- | --- |
| 7×3×3 | 32 | 210 | 28.75 | 11.06 | 0.00 | 0.02 |
| 8×3×3 | 37 | 240 | 32.92 | 2.60 | 0.00 | 0.01 |
| 8×4×3 | 50 | 240 | 32.94 | 2.60 | 0.00 | 0.01 |

A metal's sums are rough, so the meshes are averaged. The free electrons add −ωp² / (ω (ω + iγ)) to the tensor, with an assumed damping γ of 0.1 eV. VASP's mean ωp² is 1.813 eV², whose root is 1.35 eV. That is rough, and its filling is smeared by 0.2 eV. The calculation of the carriers, which interpolates the bands to a far denser mesh, gave principal plasma energies of 0.043, 0.099 and 2.423 eV. Those are used from here on, along their own axes: 0.043 eV along (0.00, 1.00, 0.08), 0.099 eV along (0.00, -0.08, 1.00) and 2.423 eV along (1.00, 0.00, 0.00).

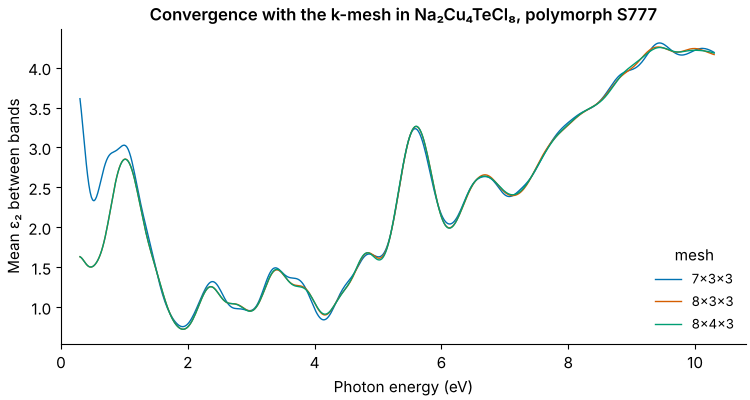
The mean ε₂ of transitions between bands on each k-mesh, as calculated, with no shift and no further smoothing.

### The spectrum

 These are rows of VASP's imaginary part, every 0.1 eV and then every 0.5, on the 8×4×3 mesh, which has only the transitions between bands.

```
  frequency dependent IMAGINARY DIELECTRIC FUNCTION (independent particle, no local field effects) density-density
     E(ev)      X         Y         Z
    0.100000    2.109718    0.157898    0.346230
    0.200000    3.458901    0.317654    0.649197
    0.300000    3.500783    0.469318    0.925868
    0.400000    2.719504    0.631884    1.259767
    0.500000    2.131676    0.806234    1.587169
    0.600000    2.159455    0.967632    1.728745
    0.700000    2.682908    1.202327    1.782878
    0.800000    3.275629    1.642301    2.021657
    0.900000    3.444690    2.218353    2.413150
    1.000000    3.251181    2.674294    2.628774
    1.100000    3.065422    2.791351    2.438555
    1.200000    2.882918    2.536307    1.974251
    1.300000    2.614057    2.077676    1.539808
    1.400000    2.366153    1.631576    1.245903
    1.500000    2.097856    1.289803    1.028229
    1.600000    1.691197    1.042935    0.852884
    1.700000    1.257177    0.876334    0.728722
    1.800000    0.953447    0.790096    0.644357
    1.900000    0.786517    0.791031    0.599853
    2.000000    0.727913    0.868937    0.658000
    2.100000    0.767322    0.983144    0.889250
    2.200000    0.857865    1.100710    1.253246
    2.300000    0.930784    1.182964    1.562003
    2.400000    0.945852    1.174227    1.620410
    2.500000    0.906440    1.097171    1.455407
    2.600000    0.838207    1.054344    1.304622
    2.700000    0.776372    1.072324    1.281460
    2.800000    0.751437    1.076664    1.245809
    2.900000    0.764613    1.041783    1.113029
    3.000000    0.797438    1.039018    1.013707
    3.100000    0.850529    1.145713    1.078026
    3.200000    0.940621    1.369306    1.289194
    3.300000    1.031745    1.621420    1.518243
    3.400000    1.044356    1.770321    1.608320
    3.500000    0.976623    1.763807    1.513432
    3.600000    0.921115    1.659041    1.367845
    3.700000    0.945448    1.513534    1.333270
    3.800000    1.013348    1.340319    1.393383
    3.900000    1.013562    1.163272    1.386944
    4.000000    0.891805    1.029173    1.249143
    4.100000    0.733083    0.974354    1.103201
    4.200000    0.641375    1.022185    1.094294
    4.300000    0.622715    1.168248    1.237618
    4.400000    0.629374    1.349572    1.424511
    4.500000    0.632706    1.536190    1.568661
    4.600000    0.638924    1.796875    1.712901
    4.700000    0.661406    2.134747    1.880256
    4.800000    0.685416    2.389674    1.945771
    4.900000    0.697741    2.437700    1.830664
    5.000000    0.758292    2.360966    1.660478
    5.100000    0.969975    2.356229    1.624980
    5.200000    1.327489    2.584874    1.836667
    5.300000    1.643721    3.095379    2.297899
    5.400000    1.743405    3.769956    2.882312
    5.500000    1.672754    4.355829    3.382346
    5.600000    1.578253    4.609509    3.612639
    5.700000    1.507456    4.435385    3.502546
    5.800000    1.442292    3.915174    3.124732
    5.900000    1.392521    3.262150    2.654704
    6.000000    1.377318    2.713630    2.297444
    6.100000    1.393787    2.393299    2.194431
    6.200000    1.446021    2.294475    2.355043
    6.300000    1.554794    2.360323    2.657982
    6.400000    1.707851    2.535158    2.924025
    6.500000    1.841539    2.758188    3.034254
    6.600000    1.913799    2.945352    3.013070
    6.700000    1.953921    3.011905    2.952772
    6.800000    1.989222    2.938327    2.879474
    6.900000    1.989747    2.808669    2.780625
    7.000000    1.936102    2.731870    2.678991
    7.100000    1.875924    2.737139    2.613545
    7.200000    1.870261    2.794299    2.609407
    7.300000    1.933037    2.893515    2.658097
    7.400000    2.049337    3.043032    2.732308
    7.500000    2.202024    3.218127    2.819279
    7.600000    2.367559    3.387469    2.908687
    7.700000    2.514777    3.546332    2.992069
    7.800000    2.610529    3.688992    3.079940
    7.900000    2.651371    3.806197    3.180705
    8.000000    2.693848    3.882896    3.287361
    8.100000    2.795667    3.893952    3.392452
    8.200000    2.946835    3.842285    3.484565
    8.300000    3.112164    3.771495    3.538353
    8.400000    3.282973    3.716942    3.550228
    8.500000    3.442266    3.684669    3.583036
    8.600000    3.552837    3.679551    3.717261
    8.700000    3.616979    3.706714    3.946958
    8.800000    3.684284    3.753778    4.166143
    8.900000    3.792646    3.799836    4.276750
    9.000000    3.933827    3.841494    4.290610
    9.100000    4.067726    3.886369    4.295643
    9.200000    4.174261    3.928720    4.343292
    9.300000    4.265899    3.962933    4.403176
    9.400000    4.333569    3.993962    4.417285
    9.500000    4.355048    4.017961    4.368914
    9.600000    4.345460    4.029067    4.284189
    9.700000    4.335995    4.043578    4.212755
    9.800000    4.324539    4.074828    4.199987
    9.900000    4.293519    4.108140    4.235865
   10.000000    4.255472    4.129147    4.268169
   10.100000    4.225481    4.141275    4.274355
   10.200000    4.175189    4.152240    4.281537
   10.300000    4.073182    4.162751    4.309696
   10.500000    3.872370    4.134373    4.281455
   11.000000    3.752797    3.623687    3.543542
   11.500000    3.651470    3.383845    3.281320
   12.000000    3.606479    3.090753    3.143386
   12.500000    3.226082    2.857051    2.930120
   13.000000    2.854226    2.530705    2.753523
   13.500000    2.472099    2.302501    2.542175
   14.000000    2.193497    1.953442    2.086924
   14.500000    1.989539    1.702228    1.752039
   15.000000    1.627532    1.467742    1.550925
   15.500000    1.422690    1.325511    1.411268
   16.000000    1.308838    1.223443    1.216604
   16.500000    1.160394    1.119131    1.051778
   17.000000    0.979107    0.929631    0.936710
   17.500000    0.903273    0.861630    0.852382
   18.000000    0.862304    0.791633    0.819961
   18.500000    0.791203    0.763986    0.786712
   19.000000    0.693741    0.677137    0.714350
   19.500000    0.627122    0.630535    0.656314
   20.000000    0.630714    0.577931    0.596588
   20.500000    0.599353    0.551988    0.510475
   21.000000    0.542980    0.493166    0.444770
   21.500000    0.475415    0.438773    0.401149
   22.000000    0.406023    0.392994    0.366555
   22.500000    0.354302    0.352700    0.339979
   23.000000    0.321522    0.315623    0.310091
   23.500000    0.294788    0.298064    0.283870
   24.000000    0.265248    0.260885    0.264927
   24.500000    0.239106    0.240677    0.239515
   25.000000    0.220419    0.211843    0.218325
```

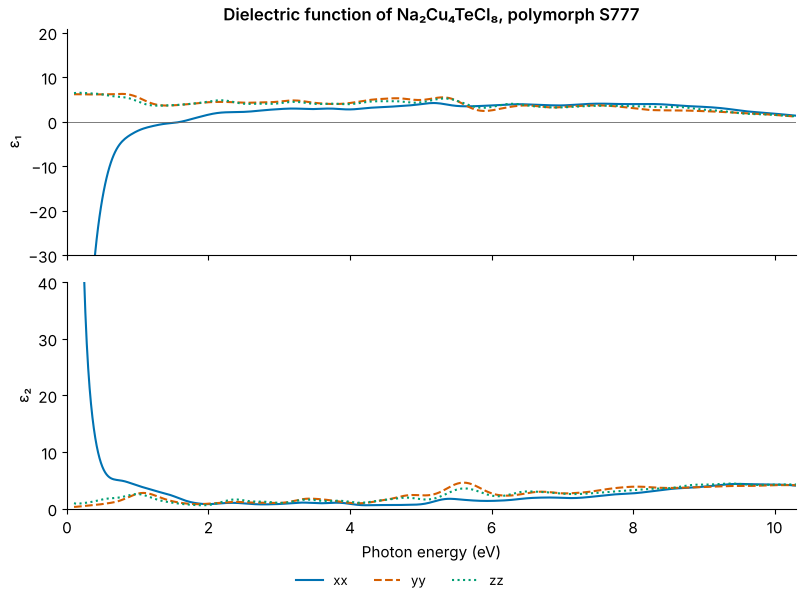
The real (top) and imaginary (bottom) diagonal parts of the dielectric tensor from independent transitions in r²SCAN+rVV10+U, with the free electrons' term. It is drawn from 0.1 eV, with the scales cut.

The table gives the tensor that results, in the axes above, each value as a mean over 0.02 eV. The complex index is n + ik = √ε, the absorption coefficient is α = 4πk/λ, and the reflectance face on is |(√ε − 1)/(√ε + 1)|². In the table n, k and α are those of the mean of the tensor's diagonal, and R is the mean over its three principal polarisations.

| Energy (eV) | ε₁ xx | ε₁ yy | ε₁ zz | ε₂ xx | ε₂ yy | ε₂ zz | n | k | α (1/µm) | R (%) |
| --- | --- | --- | --- | --- | --- | --- | --- | --- | --- | --- |
| 0.2 | -108.09 | 6.14 | 6.48 | 64.10 | 0.43 | 0.95 | 1.839 | 5.933 | 12.03 | 42.8 |
| 0.3 | -52.18 | 6.10 | 6.39 | 24.83 | 0.54 | 1.11 | 1.156 | 3.817 | 11.60 | 42.2 |
| 0.4 | -29.34 | 6.11 | 6.31 | 12.51 | 0.66 | 1.34 | 0.946 | 2.556 | 10.36 | 41.5 |
| 0.5 | -17.30 | 6.13 | 6.11 | 7.42 | 0.82 | 1.64 | 1.004 | 1.641 | 8.32 | 40.4 |
| 0.6 | -10.22 | 6.15 | 5.83 | 5.55 | 1.00 | 1.82 | 1.311 | 1.065 | 6.47 | 37.8 |
| 0.7 | -6.21 | 6.21 | 5.64 | 5.09 | 1.25 | 1.92 | 1.614 | 0.853 | 6.05 | 34.0 |
| 0.8 | -4.12 | 6.23 | 5.49 | 4.89 | 1.66 | 2.14 | 1.786 | 0.811 | 6.57 | 30.9 |
| 0.9 | -2.92 | 6.02 | 5.15 | 4.50 | 2.21 | 2.44 | 1.852 | 0.824 | 7.52 | 28.7 |
| 1.0 | -2.06 | 5.48 | 4.57 | 4.07 | 2.66 | 2.58 | 1.837 | 0.845 | 8.56 | 26.3 |
| 1.1 | -1.45 | 4.75 | 3.98 | 3.71 | 2.78 | 2.36 | 1.767 | 0.835 | 9.31 | 23.6 |
| 1.2 | -1.03 | 4.10 | 3.65 | 3.34 | 2.53 | 1.92 | 1.684 | 0.771 | 9.37 | 20.9 |
| 1.3 | -0.69 | 3.73 | 3.60 | 2.97 | 2.07 | 1.52 | 1.631 | 0.671 | 8.84 | 18.5 |
| 1.4 | -0.44 | 3.62 | 3.64 | 2.64 | 1.63 | 1.25 | 1.612 | 0.571 | 8.10 | 16.8 |
| 1.5 | -0.28 | 3.67 | 3.71 | 2.25 | 1.29 | 1.04 | 1.610 | 0.475 | 7.22 | 15.5 |
| 1.6 | -0.05 | 3.78 | 3.80 | 1.77 | 1.06 | 0.87 | 1.629 | 0.379 | 6.14 | 14.0 |
| 1.7 | 0.32 | 3.92 | 3.93 | 1.33 | 0.90 | 0.75 | 1.677 | 0.296 | 5.10 | 11.8 |
| 1.8 | 0.76 | 4.09 | 4.08 | 1.04 | 0.82 | 0.66 | 1.742 | 0.240 | 4.39 | 9.9 |
| 1.9 | 1.18 | 4.25 | 4.28 | 0.87 | 0.82 | 0.61 | 1.812 | 0.211 | 4.07 | 9.5 |
| 2.0 | 1.58 | 4.37 | 4.53 | 0.81 | 0.89 | 0.66 | 1.880 | 0.210 | 4.25 | 9.9 |
| 2.1 | 1.89 | 4.43 | 4.75 | 0.87 | 0.98 | 0.89 | 1.935 | 0.236 | 5.03 | 10.7 |
| 2.2 | 2.06 | 4.44 | 4.79 | 0.98 | 1.08 | 1.24 | 1.961 | 0.280 | 6.25 | 11.2 |
| 2.3 | 2.13 | 4.40 | 4.59 | 1.04 | 1.17 | 1.55 | 1.952 | 0.321 | 7.49 | 11.3 |
| 2.4 | 2.15 | 4.31 | 4.26 | 1.02 | 1.20 | 1.63 | 1.920 | 0.335 | 8.14 | 11.0 |
| 2.5 | 2.20 | 4.25 | 4.03 | 0.95 | 1.15 | 1.48 | 1.895 | 0.315 | 7.97 | 10.5 |
| 2.6 | 2.30 | 4.26 | 4.00 | 0.85 | 1.09 | 1.31 | 1.898 | 0.285 | 7.52 | 10.4 |
| 2.7 | 2.44 | 4.30 | 4.04 | 0.78 | 1.07 | 1.26 | 1.915 | 0.271 | 7.41 | 10.5 |
| 2.8 | 2.59 | 4.33 | 4.02 | 0.77 | 1.06 | 1.23 | 1.927 | 0.265 | 7.51 | 10.6 |
| 2.9 | 2.72 | 4.38 | 4.01 | 0.79 | 1.03 | 1.13 | 1.941 | 0.253 | 7.43 | 10.8 |
| 3.0 | 2.83 | 4.51 | 4.14 | 0.84 | 1.02 | 1.03 | 1.971 | 0.244 | 7.41 | 11.2 |
| 3.1 | 2.91 | 4.68 | 4.33 | 0.91 | 1.12 | 1.08 | 2.010 | 0.258 | 8.09 | 11.8 |
| 3.2 | 2.95 | 4.77 | 4.45 | 1.01 | 1.36 | 1.28 | 2.035 | 0.299 | 9.70 | 12.4 |
| 3.3 | 2.90 | 4.68 | 4.37 | 1.08 | 1.63 | 1.52 | 2.026 | 0.348 | 11.63 | 12.5 |
| 3.4 | 2.84 | 4.45 | 4.16 | 1.06 | 1.77 | 1.61 | 1.989 | 0.373 | 12.84 | 12.2 |
| 3.5 | 2.84 | 4.23 | 3.99 | 1.00 | 1.75 | 1.52 | 1.954 | 0.364 | 12.92 | 11.7 |
| 3.6 | 2.90 | 4.08 | 3.98 | 0.97 | 1.66 | 1.39 | 1.943 | 0.345 | 12.58 | 11.4 |
| 3.7 | 2.94 | 3.99 | 4.05 | 1.01 | 1.53 | 1.37 | 1.942 | 0.335 | 12.58 | 11.3 |
| 3.8 | 2.90 | 3.96 | 4.03 | 1.06 | 1.35 | 1.41 | 1.934 | 0.330 | 12.71 | 11.2 |
| 3.9 | 2.79 | 4.03 | 3.95 | 1.02 | 1.17 | 1.37 | 1.920 | 0.309 | 12.21 | 10.9 |
| 4.0 | 2.75 | 4.19 | 3.94 | 0.86 | 1.03 | 1.21 | 1.924 | 0.269 | 10.89 | 10.7 |
| 4.1 | 2.84 | 4.43 | 4.10 | 0.70 | 0.96 | 1.07 | 1.961 | 0.232 | 9.64 | 11.0 |
| 4.2 | 3.00 | 4.69 | 4.34 | 0.62 | 1.00 | 1.08 | 2.015 | 0.223 | 9.51 | 11.7 |
| 4.3 | 3.14 | 4.92 | 4.53 | 0.63 | 1.16 | 1.23 | 2.063 | 0.244 | 10.63 | 12.4 |
| 4.4 | 3.23 | 5.06 | 4.59 | 0.65 | 1.37 | 1.42 | 2.090 | 0.275 | 12.24 | 13.0 |
| 4.5 | 3.30 | 5.16 | 4.60 | 0.65 | 1.57 | 1.56 | 2.107 | 0.300 | 13.66 | 13.3 |
| 4.6 | 3.39 | 5.24 | 4.61 | 0.65 | 1.81 | 1.70 | 2.126 | 0.326 | 15.20 | 13.8 |
| 4.7 | 3.50 | 5.24 | 4.55 | 0.66 | 2.10 | 1.88 | 2.136 | 0.362 | 17.26 | 14.1 |
| 4.8 | 3.61 | 5.10 | 4.38 | 0.68 | 2.35 | 1.96 | 2.125 | 0.392 | 19.05 | 14.3 |
| 4.9 | 3.74 | 4.92 | 4.26 | 0.71 | 2.42 | 1.86 | 2.112 | 0.393 | 19.54 | 14.2 |
| 5.0 | 3.93 | 4.88 | 4.35 | 0.78 | 2.37 | 1.69 | 2.128 | 0.379 | 19.22 | 14.3 |
| 5.1 | 4.12 | 5.03 | 4.62 | 0.99 | 2.38 | 1.64 | 2.177 | 0.383 | 19.81 | 15.0 |
| 5.2 | 4.18 | 5.29 | 4.96 | 1.32 | 2.60 | 1.83 | 2.236 | 0.429 | 22.60 | 16.0 |
| 5.3 | 4.03 | 5.46 | 5.19 | 1.63 | 3.10 | 2.28 | 2.271 | 0.514 | 27.63 | 17.0 |
| 5.4 | 3.76 | 5.31 | 5.13 | 1.75 | 3.78 | 2.86 | 2.262 | 0.618 | 33.83 | 17.7 |
| 5.5 | 3.55 | 4.76 | 4.75 | 1.70 | 4.37 | 3.35 | 2.205 | 0.712 | 39.67 | 18.0 |
| 5.6 | 3.46 | 3.96 | 4.18 | 1.58 | 4.61 | 3.58 | 2.112 | 0.771 | 43.75 | 17.8 |
| 5.7 | 3.45 | 3.15 | 3.61 | 1.49 | 4.42 | 3.48 | 2.003 | 0.780 | 45.07 | 17.0 |
| 5.8 | 3.50 | 2.59 | 3.22 | 1.41 | 3.89 | 3.12 | 1.909 | 0.735 | 43.24 | 15.8 |
| 5.9 | 3.57 | 2.41 | 3.12 | 1.38 | 3.25 | 2.67 | 1.860 | 0.654 | 39.08 | 14.3 |
| 6.0 | 3.66 | 2.54 | 3.30 | 1.38 | 2.72 | 2.32 | 1.870 | 0.573 | 34.82 | 13.2 |
| 6.1 | 3.74 | 2.83 | 3.63 | 1.42 | 2.41 | 2.21 | 1.917 | 0.525 | 32.47 | 13.0 |
| 6.2 | 3.82 | 3.15 | 3.91 | 1.48 | 2.31 | 2.35 | 1.974 | 0.519 | 32.60 | 13.5 |
| 6.3 | 3.89 | 3.41 | 4.02 | 1.58 | 2.36 | 2.65 | 2.017 | 0.545 | 34.77 | 14.3 |
| 6.4 | 3.92 | 3.59 | 3.90 | 1.72 | 2.52 | 2.93 | 2.036 | 0.587 | 38.06 | 14.9 |
| 6.5 | 3.88 | 3.64 | 3.66 | 1.84 | 2.74 | 3.05 | 2.030 | 0.627 | 41.29 | 15.3 |
| 6.6 | 3.81 | 3.56 | 3.46 | 1.92 | 2.93 | 3.03 | 2.009 | 0.653 | 43.71 | 15.4 |
| 6.7 | 3.75 | 3.39 | 3.33 | 1.96 | 3.01 | 2.96 | 1.984 | 0.667 | 45.27 | 15.3 |
| 6.8 | 3.70 | 3.23 | 3.24 | 1.98 | 2.95 | 2.88 | 1.957 | 0.665 | 45.85 | 15.0 |
| 6.9 | 3.65 | 3.19 | 3.19 | 1.96 | 2.82 | 2.77 | 1.940 | 0.648 | 45.35 | 14.5 |
| 7.0 | 3.66 | 3.28 | 3.21 | 1.92 | 2.72 | 2.66 | 1.942 | 0.626 | 44.42 | 14.3 |
| 7.1 | 3.72 | 3.40 | 3.29 | 1.88 | 2.72 | 2.60 | 1.961 | 0.612 | 44.03 | 14.3 |
| 7.2 | 3.83 | 3.50 | 3.39 | 1.90 | 2.79 | 2.59 | 1.986 | 0.611 | 44.59 | 14.6 |
| 7.3 | 3.93 | 3.58 | 3.47 | 1.98 | 2.88 | 2.64 | 2.011 | 0.621 | 45.96 | 15.0 |
| 7.4 | 4.00 | 3.65 | 3.53 | 2.09 | 3.02 | 2.71 | 2.034 | 0.641 | 48.09 | 15.5 |
| 7.5 | 4.04 | 3.67 | 3.57 | 2.24 | 3.20 | 2.81 | 2.052 | 0.670 | 50.92 | 16.0 |
| 7.6 | 4.04 | 3.62 | 3.59 | 2.37 | 3.40 | 2.91 | 2.060 | 0.703 | 54.12 | 16.5 |
| 7.7 | 4.01 | 3.52 | 3.58 | 2.49 | 3.57 | 3.01 | 2.059 | 0.735 | 57.34 | 16.9 |
| 7.8 | 3.97 | 3.38 | 3.55 | 2.58 | 3.71 | 3.11 | 2.053 | 0.763 | 60.35 | 17.2 |
| 7.9 | 3.95 | 3.22 | 3.52 | 2.64 | 3.82 | 3.20 | 2.045 | 0.788 | 63.06 | 17.5 |
| 8.0 | 3.96 | 3.03 | 3.49 | 2.72 | 3.89 | 3.28 | 2.037 | 0.809 | 65.57 | 17.7 |
| 8.1 | 3.99 | 2.84 | 3.46 | 2.83 | 3.89 | 3.37 | 2.028 | 0.829 | 68.08 | 18.0 |
| 8.2 | 3.99 | 2.68 | 3.40 | 2.98 | 3.83 | 3.47 | 2.019 | 0.848 | 70.52 | 18.2 |
| 8.3 | 3.96 | 2.59 | 3.32 | 3.13 | 3.75 | 3.54 | 2.009 | 0.864 | 72.70 | 18.3 |
| 8.4 | 3.90 | 2.56 | 3.27 | 3.29 | 3.69 | 3.57 | 2.003 | 0.878 | 74.72 | 18.4 |
| 8.5 | 3.81 | 2.55 | 3.28 | 3.45 | 3.67 | 3.62 | 2.002 | 0.893 | 76.96 | 18.5 |
| 8.6 | 3.69 | 2.54 | 3.30 | 3.57 | 3.68 | 3.75 | 2.003 | 0.915 | 79.76 | 18.8 |
| 8.7 | 3.57 | 2.52 | 3.25 | 3.65 | 3.71 | 3.96 | 2.001 | 0.943 | 83.19 | 19.2 |
| 8.8 | 3.47 | 2.48 | 3.09 | 3.72 | 3.76 | 4.15 | 1.990 | 0.974 | 86.86 | 19.6 |
| 8.9 | 3.40 | 2.42 | 2.87 | 3.80 | 3.80 | 4.24 | 1.974 | 1.000 | 90.17 | 19.9 |
| 9.0 | 3.33 | 2.36 | 2.70 | 3.90 | 3.84 | 4.26 | 1.959 | 1.020 | 93.06 | 20.1 |
| 9.1 | 3.23 | 2.31 | 2.59 | 4.02 | 3.88 | 4.28 | 1.948 | 1.042 | 96.06 | 20.4 |
| 9.2 | 3.11 | 2.24 | 2.48 | 4.15 | 3.93 | 4.34 | 1.937 | 1.069 | 99.66 | 20.8 |
| 9.3 | 2.94 | 2.15 | 2.32 | 4.27 | 3.98 | 4.42 | 1.918 | 1.101 | 103.74 | 21.2 |
| 9.4 | 2.74 | 2.05 | 2.11 | 4.36 | 4.01 | 4.44 | 1.890 | 1.130 | 107.62 | 21.5 |
| 9.5 | 2.52 | 1.95 | 1.91 | 4.38 | 4.02 | 4.39 | 1.856 | 1.149 | 110.60 | 21.7 |
| 9.6 | 2.33 | 1.86 | 1.78 | 4.35 | 4.02 | 4.29 | 1.825 | 1.157 | 112.60 | 21.7 |
| 9.7 | 2.18 | 1.80 | 1.72 | 4.32 | 4.04 | 4.21 | 1.803 | 1.162 | 114.23 | 21.7 |
| 9.8 | 2.05 | 1.73 | 1.69 | 4.29 | 4.07 | 4.20 | 1.788 | 1.171 | 116.33 | 21.8 |
| 9.9 | 1.93 | 1.64 | 1.63 | 4.28 | 4.12 | 4.23 | 1.772 | 1.187 | 119.12 | 22.1 |
| 10.0 | 1.80 | 1.52 | 1.52 | 4.27 | 4.15 | 4.26 | 1.752 | 1.206 | 122.24 | 22.4 |
| 10.1 | 1.65 | 1.39 | 1.41 | 4.25 | 4.17 | 4.26 | 1.727 | 1.224 | 125.27 | 22.7 |
| 10.2 | 1.49 | 1.26 | 1.31 | 4.19 | 4.17 | 4.27 | 1.699 | 1.238 | 128.02 | 22.9 |
| 10.5 | 1.29 | 0.87 | 0.81 | 3.86 | 4.12 | 4.29 | 1.612 | 1.270 | 135.11 | 23.6 |
| 11.0 | 1.02 | 0.30 | 0.26 | 3.80 | 3.61 | 3.55 | 1.452 | 1.258 | 140.27 | 23.7 |
| 11.5 | 0.72 | 0.28 | 0.36 | 3.66 | 3.36 | 3.26 | 1.398 | 1.226 | 142.89 | 23.0 |
| 12.0 | 0.22 | 0.01 | 0.07 | 3.55 | 3.12 | 3.16 | 1.299 | 1.260 | 153.29 | 24.4 |
| 12.5 | -0.03 | -0.30 | -0.03 | 3.22 | 2.87 | 2.92 | 1.202 | 1.250 | 158.41 | 25.1 |
| 13.0 | -0.34 | -0.37 | -0.24 | 2.88 | 2.53 | 2.76 | 1.101 | 1.237 | 162.95 | 25.9 |
| 13.5 | -0.48 | -0.59 | -0.52 | 2.47 | 2.30 | 2.54 | 0.991 | 1.229 | 168.16 | 27.6 |
| 14.0 | -0.46 | -0.48 | -0.65 | 2.20 | 1.96 | 2.09 | 0.900 | 1.157 | 164.24 | 27.3 |
| 14.5 | -0.53 | -0.50 | -0.58 | 2.00 | 1.69 | 1.77 | 0.826 | 1.103 | 162.05 | 27.4 |
| 15.0 | -0.57 | -0.44 | -0.48 | 1.64 | 1.47 | 1.53 | 0.751 | 1.030 | 156.67 | 27.2 |
| 15.5 | -0.40 | -0.36 | -0.44 | 1.42 | 1.33 | 1.42 | 0.722 | 0.961 | 150.99 | 25.7 |
| 16.0 | -0.36 | -0.29 | -0.41 | 1.31 | 1.23 | 1.21 | 0.689 | 0.909 | 147.41 | 25.1 |
| 16.5 | -0.35 | -0.30 | -0.35 | 1.16 | 1.11 | 1.05 | 0.642 | 0.864 | 144.42 | 25.4 |
| 17.0 | -0.28 | -0.23 | -0.24 | 0.97 | 0.94 | 0.93 | 0.603 | 0.784 | 135.12 | 24.2 |
| 17.5 | -0.16 | -0.15 | -0.15 | 0.89 | 0.86 | 0.86 | 0.603 | 0.721 | 127.86 | 21.9 |
| 18.0 | -0.10 | -0.08 | -0.08 | 0.86 | 0.78 | 0.82 | 0.607 | 0.677 | 123.54 | 20.2 |
| 18.5 | -0.09 | -0.05 | -0.05 | 0.78 | 0.77 | 0.78 | 0.599 | 0.650 | 121.90 | 19.6 |
| 19.0 | -0.05 | -0.02 | -0.05 | 0.71 | 0.68 | 0.72 | 0.576 | 0.609 | 117.33 | 19.3 |
| 19.5 | 0.03 | 0.02 | -0.03 | 0.64 | 0.62 | 0.65 | 0.568 | 0.562 | 111.09 | 18.1 |
| 20.0 | 0.07 | 0.05 | -0.01 | 0.63 | 0.58 | 0.60 | 0.567 | 0.534 | 108.27 | 17.3 |
| 20.5 | 0.05 | 0.08 | 0.02 | 0.59 | 0.55 | 0.51 | 0.550 | 0.500 | 103.87 | 17.1 |
| 21.0 | 0.08 | 0.09 | 0.07 | 0.53 | 0.49 | 0.44 | 0.538 | 0.453 | 96.42 | 16.3 |
| 21.5 | 0.10 | 0.13 | 0.12 | 0.48 | 0.44 | 0.40 | 0.535 | 0.412 | 89.82 | 15.3 |
| 22.0 | 0.12 | 0.16 | 0.17 | 0.41 | 0.39 | 0.37 | 0.533 | 0.367 | 81.93 | 14.2 |
| 22.5 | 0.17 | 0.19 | 0.20 | 0.35 | 0.35 | 0.34 | 0.540 | 0.323 | 73.62 | 12.8 |
| 23.0 | 0.22 | 0.23 | 0.24 | 0.32 | 0.32 | 0.31 | 0.557 | 0.283 | 66.04 | 11.0 |
| 23.5 | 0.25 | 0.27 | 0.27 | 0.29 | 0.29 | 0.29 | 0.573 | 0.255 | 60.68 | 9.8 |
| 24.0 | 0.28 | 0.29 | 0.30 | 0.26 | 0.27 | 0.27 | 0.585 | 0.227 | 55.13 | 8.7 |
| 24.5 | 0.32 | 0.32 | 0.32 | 0.24 | 0.24 | 0.24 | 0.600 | 0.200 | 49.61 | 7.7 |
| 25.0 | 0.35 | 0.35 | 0.35 | 0.22 | 0.21 | 0.22 | 0.617 | 0.175 | 44.32 | 6.7 |

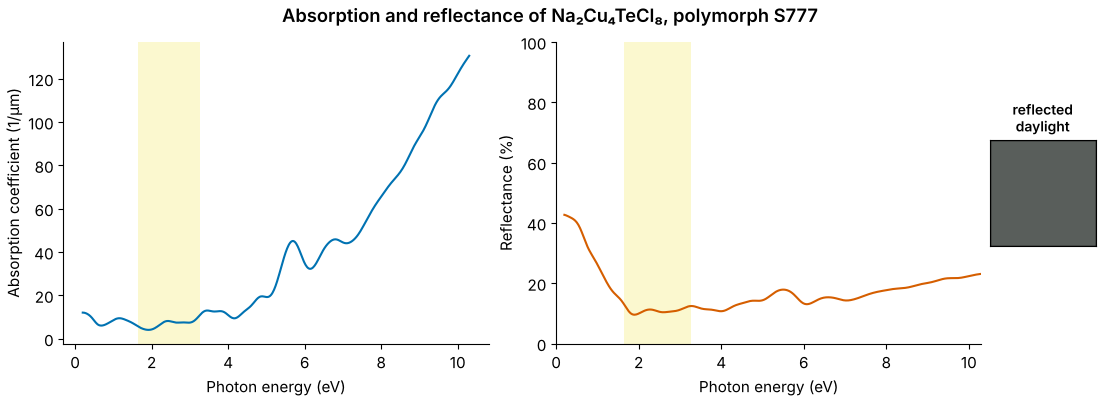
The absorption coefficient of the mean permittivity (left), and the reflectance face on as a mean over polarisations, smoothed by 0.05 eV (middle). Yellow marks the visible range. The square is the colour of reflected daylight.

Reflected daylight has the CIELAB coordinates L* 39, a* -2, b* 1, which is grey.

These are the most prominent peaks of the mean ε₂ between bands below 10 eV, after smoothing by 0.1 eV.

| Energy (eV) | ε₂ |
| --- | --- |
| 1.00 | 2.80 |
| 2.38 | 1.22 |
| 3.42 | 1.42 |
| 5.60 | 3.14 |

### Energy loss and films

A fast electron loses energy in proportion to −Im(1/ε), which peaks at a plasmon, where ε₁ passes through zero. A peak at which ε₁ stays far from zero comes from transitions between bands, and the main plasmon can lie above the range shown. Local fields, which are left out, move such peaks.

A free-standing film of thickness d passes the share |(1 − r²) e^(iδ) / (1 − r² e^(2iδ))|² of the light, with r = (√ε − 1)/(√ε + 1) and δ = 2π √ε d/λ. The table gives it in %, for the mean permittivity.

| Wavelength (nm) | 5 nm | 20 nm | 50 nm |
| --- | --- | --- | --- |
| 193 | 67.8 | 31.7 | 11.5 |
| 248 | 79.6 | 44.1 | 32.0 |
| 355 | 87.4 | 58.5 | 38.7 |
| 405 | 91.7 | 67.4 | 46.5 |
| 486 | 92.5 | 71.8 | 48.8 |
| 589 | 94.8 | 78.3 | 55.5 |
| 656 | 96.2 | 83.9 | 63.9 |
| 1064 | 92.4 | 73.9 | 50.6 |
| 1550 | 94.4 | 79.9 | 59.4 |
| 2500 | 95.9 | 84.8 | 66.6 |

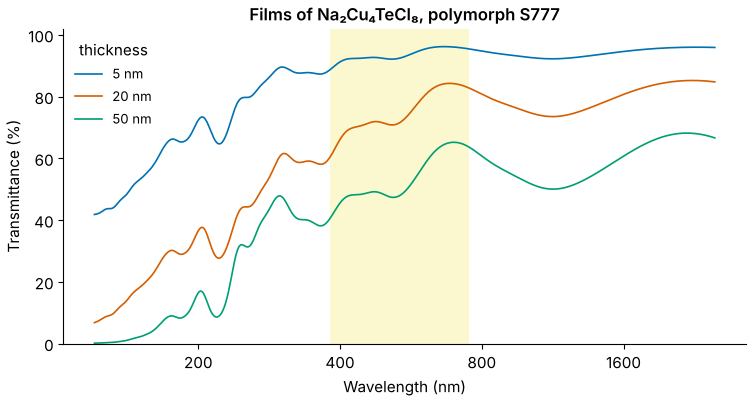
The transmittance of free-standing films of fine grains. Yellow marks the visible range.

### Error bars

Each value was found again on each mesh alone. Its error bar is their standard deviation. The meshes are close to each other, and all have the same count along a₃, so that covers only part of the sampling's error, and not the smearing, the functional or the assumed damping. Every mesh has the carriers' plasma energies, whose own error is left out.

|  | Value | 7×3×3 | 8×3×3 | 8×4×3 | ± |
| --- | --- | --- | --- | --- | --- |
| Plasma edge along x, where ε₁ first rises through zero (eV) | 1.61 | 1.67 | 1.54 | 1.54 | 0.07 |
| Reflectance at 193 nm (%) | 15.0 | 15.0 | 15.1 | 15.1 | 0.0 |
| Reflectance at 450 nm (%) | 10.6 | 10.4 | 10.7 | 10.7 | 0.2 |
| Reflectance at 589 nm (%) | 10.7 | 10.7 | 10.7 | 10.7 | 0.0 |
| Reflectance at 1550 nm (%) | 30.9 | 31.8 | 30.4 | 30.4 | 0.8 |

### Limits

n, k, α, the loss function and the films use the plain mean of ε, which is rough wherever ε₁ has unlike signs along the axes.
